# The electronic properties of each polymorph of AlCrGaAgBr8O

The nominal charges in AlCrGaAgBr8O are Al +3, Cr +3, Ga +3, Ag +1, Br -1 and O -2. A search with a learned interatomic potential found its low states, of which a few were chosen to stand for the rest. The states were relaxed in DFT (VASP 6.6.1, r²SCAN+rVV10, PAW, a cutoff of 600 eV, no spin-orbit coupling and no U), keeping their symmetry. They were picked by the potential's energies, as the lowest states of the close polymorphs and of some unlike ones, with samples of the orderings, so some low states are left out. The relaxations used a coarser k-mesh than the final energies and bands. Spins started parallel, so other magnetic orders weren't tried here. A structure is given by its space group, its conventional cell in Å and degrees, and one atom of each site, with its Wyckoff position and fractional coordinates. Wave vectors and meshes refer to the primitive cell that was calculated, which isn't always the one printed. An atom's neighbours are those within 1.2 times the distance of its nearest, with each distance scaled by the two atoms' covalent radii, and any within the sum of those radii.

The states, with their space group (at a looser tolerance than in the listed structures), their energy in meV per atom above the lowest in DFT and in the learned potential, their volume in Å³/atom, and their r²SCAN+rVV10 gap in eV:
F1-1 (one ordering of polymorph F1), P-1: 0.0, 0.0, 29.40, 1.84, spin-polarised
F1-3 (an ordering of polymorph F1), P1: +0.2, +0.3, 29.39, 1.84, spin-polarised
F2-1 (one ordering of polymorph F2), P-1: +0.2, +0.5, 28.80, 1.69, spin-polarised
F1-7 (an ordering of polymorph F1), P-1: +0.3, +0.6, 29.41, 1.84, spin-polarised
F2-3 (an ordering of polymorph F2), P1: +0.4, +0.8, 28.68, 1.68, spin-polarised
F1-20 (an ordering of polymorph F1), P1: +0.6, +1.0, 29.39, 1.84, spin-polarised
F3-1 (one ordering of polymorph F3), P-1: +0.6, +1.1, 29.33, 1.78, spin-polarised
F2-15 (an ordering of polymorph F2), P1: +0.7, +1.1, 28.73, 1.68, spin-polarised
F2-20 (an ordering of polymorph F2), P1: +0.8, +1.3, 28.76, 1.68, spin-polarised
F3-4 (an ordering of polymorph F3), P1: +1.0, +1.6, 29.33, 1.77, spin-polarised
F3-6 (an ordering of polymorph F3), P1: +1.3, +2.0, 29.33, 1.78, spin-polarised
F3-21 (an ordering of polymorph F3), P1: +1.8, +2.6, 29.21, 1.78, spin-polarised
S87 (an ordered state), P1: +1.9, +2.6, 29.96, 1.73, spin-polarised
S89 (an ordered state), P1: +3.2, +3.9, 30.10, 1.69, spin-polarised
S94 (an ordered state of polymorph S98), P1: +5.2, +5.6, 30.60, 1.81, spin-polarised
S96 (an ordered state), P1: +5.4, +6.1, 29.07, 1.70, spin-polarised
S102 (an ordered state), P1: +6.2, +6.8, 29.01, 1.71, spin-polarised
S98 (an ordered state), P1: +6.2, +6.7, 30.67, 1.81, spin-polarised
S197 (an ordered state), P1: +8.7, +11.4, 27.02, 1.31, spin-polarised
S201 (an ordered state), P1: +12.1, +11.6, 29.64, 1.74, spin-polarised
S330 (an ordered state), Cc: +19.2, +22.6, 28.21, 1.90, spin-polarised
F1-SQS (a special quasirandom structure of polymorph F1), P1: +76.8, +81.6, 28.58, 0.99, spin-polarised

The polymorphs in DFT, with the static energy of the lowest state calculated for each, in meV per atom above the lowest of all and then against the competing mixture:
F1: 0.0, +90.2
F2: +0.2, +90.5
F3: +0.6, +90.9
S87: +1.9, +92.2
S89: +3.2, +93.4
S98: +5.2, +95.4
S96: +5.4, +95.6
S102: +6.2, +96.4
S197: +8.7, +98.9
S201: +12.1, +102.3
S330: +19.2, +109.4
In static DFT AlCrGaAgBr8O lies 90.2 meV/atom above CrBr3, Al2O3, GaBr3, AlAgBr4 and GaAgBr4, which are DFT's lowest mixture of the solids that the potential put in a mixture at any temperature. With the potential's free energies shifted by DFT, the lowest polymorph with DFT and its free energy above the products in meV per atom are F1 at +88.0 at 100 K, F1 at +84.5 at 300 K, F1 at +81.7 at 450 K, F1 at +82.2 at 600 K and F1 at +120.8 at 900 K. On that basis, at 100, 300 and 450 K AlCrGaAgBr8O is unstable, and would split into Al2O3, AlAgBr4, CrBr3, GaAgBr4 and GaBr3; at 600 K it is unstable, and would split into AgBr, Al2O3, AlAgBr4, CrBr3 and GaBr3 gas; at 900 K it is unstable, and would split into AgBr, Al2O3, CrBr3, AlBr3 gas and GaBr3 gas.

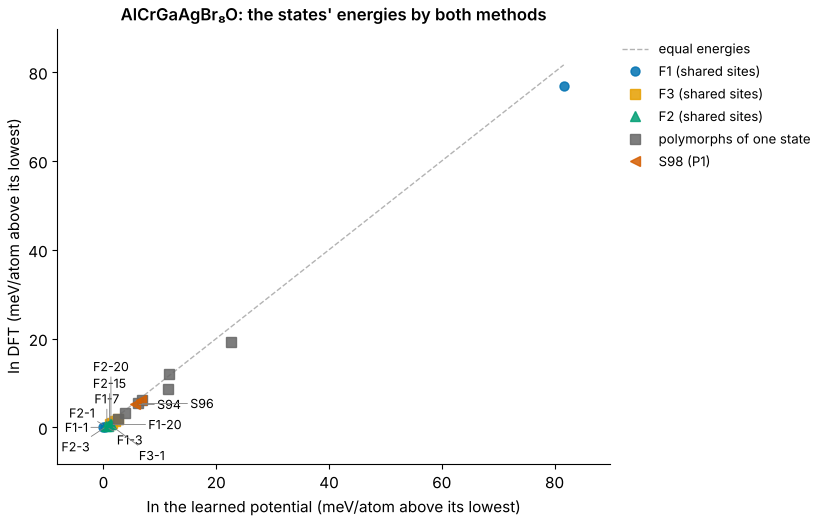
The static energies of the 22 states relaxed in r²SCAN+rVV10 against the learned potential's, by polymorph. Both put F1-1 lowest. After a common shift the two differ by 1.2 meV/atom, as a root mean square.

## Each polymorph's properties

Each polymorph has its own properties, averaged over its own orderings and no others. An ordering's share is the potential's, for all the orderings that it stands for, times the Boltzmann factor of what DFT changes in the energy of its cell. Where one ordering's DFT energy is rough, its polymorph keeps the potential's shares, and DFT moves no weight. An error of 1 meV per atom in a large cell is several kT, so DFT's shares can fall on one ordering by chance, and the average under the potential's own shares follows in brackets. The spread is that over the orderings. The polymorphs' properties are for static structures, with no thermal expansion and no shift of the gap by vibrations.

Polymorph F1 at 100 K: F1-3 52%, F1-7 34%, F1-1 10%, F1-20 3.6%. That is 2.5 effective orderings, and DFT moved 18% of the weight.
volume: 29.40 Å³/atom, spread 0.01 (29.40)
r²SCAN+rVV10 gap: 1.840 eV, spread 0.002 (1.841)
r²SCAN+rVV10 direct gap: 1.843 eV, spread 0.003 (1.845)
net moment: 0.231 μB/atom
mean inverse hole mass: 0.15 per electron mass, spread 0.02 (0.15)
mean inverse electron mass: 0.21 per electron mass, spread 0.00 (0.21)

Polymorph F1 at 200 K: F1-7 47%, F1-3 39%, F1-20 10%, F1-1 4.1%. That is 2.6 effective orderings, and DFT moved 11% of the weight.
volume: 29.40 Å³/atom, spread 0.01 (29.40)
r²SCAN+rVV10 gap: 1.839 eV, spread 0.002 (1.840)
r²SCAN+rVV10 direct gap: 1.842 eV, spread 0.003 (1.843)
net moment: 0.231 μB/atom
mean inverse hole mass: 0.15 per electron mass, spread 0.01 (0.15)
mean inverse electron mass: 0.21 per electron mass, spread 0.00 (0.21)

Polymorph F1 at 300 K: F1-7 50%, F1-3 33%, F1-20 14%, F1-1 3.0%. That is 2.6 effective orderings, and DFT moved 6.7% of the weight.
volume: 29.40 Å³/atom, spread 0.01 (29.40)
r²SCAN+rVV10 gap: 1.839 eV, spread 0.002 (1.839)
r²SCAN+rVV10 direct gap: 1.842 eV, spread 0.002 (1.842)
net moment: 0.231 μB/atom
mean inverse hole mass: 0.15 per electron mass, spread 0.01 (0.15)
mean inverse electron mass: 0.21 per electron mass, spread 0.00 (0.21)

Polymorph F1 at 450 K: F1-7 51%, F1-3 30%, F1-20 17%, F1-1 2.4%. That is 2.6 effective orderings, and DFT moved 4.2% of the weight.
volume: 29.40 Å³/atom, spread 0.01 (29.40)
r²SCAN+rVV10 gap: 1.839 eV, spread 0.002 (1.839)
r²SCAN+rVV10 direct gap: 1.842 eV, spread 0.002 (1.842)
net moment: 0.231 μB/atom
mean inverse hole mass: 0.15 per electron mass, spread 0.01 (0.15)
mean inverse electron mass: 0.21 per electron mass, spread 0.00 (0.21)

Polymorph F1 at 600 K: F1-7 51%, F1-3 28%, F1-20 19%, F1-1 2.1%. That is 2.7 effective orderings, and DFT moved 3.1% of the weight.
volume: 29.40 Å³/atom, spread 0.01 (29.40)
r²SCAN+rVV10 gap: 1.839 eV, spread 0.002 (1.839)
r²SCAN+rVV10 direct gap: 1.842 eV, spread 0.002 (1.842)
net moment: 0.231 μB/atom
mean inverse hole mass: 0.15 per electron mass, spread 0.01 (0.15)
mean inverse electron mass: 0.21 per electron mass, spread 0.00 (0.21)

Polymorph F1 at 750 K: F1-7 51%, F1-3 27%, F1-20 20%, F1-1 1.9%. That is 2.7 effective orderings, and DFT moved 2.4% of the weight.
volume: 29.40 Å³/atom, spread 0.01 (29.40)
r²SCAN+rVV10 gap: 1.839 eV, spread 0.002 (1.839)
r²SCAN+rVV10 direct gap: 1.842 eV, spread 0.002 (1.842)
net moment: 0.231 μB/atom
mean inverse hole mass: 0.15 per electron mass, spread 0.01 (0.15)
mean inverse electron mass: 0.21 per electron mass, spread 0.00 (0.21)

Polymorph F1 at 900 K: F1-7 51%, F1-3 26%, F1-20 20%, F1-1 1.8%. That is 2.7 effective orderings, and DFT moved 2.0% of the weight.
volume: 29.40 Å³/atom, spread 0.01 (29.40)
r²SCAN+rVV10 gap: 1.839 eV, spread 0.002 (1.839)
r²SCAN+rVV10 direct gap: 1.842 eV, spread 0.002 (1.842)
net moment: 0.231 μB/atom
mean inverse hole mass: 0.15 per electron mass, spread 0.01 (0.15)
mean inverse electron mass: 0.21 per electron mass, spread 0.00 (0.21)

Polymorph F1 at 1050 K: F1-7 52%, F1-3 26%, F1-20 21%, F1-1 1.8%. That is 2.7 effective orderings, and DFT moved 1.7% of the weight.
volume: 29.40 Å³/atom, spread 0.01 (29.40)
r²SCAN+rVV10 gap: 1.839 eV, spread 0.002 (1.839)
r²SCAN+rVV10 direct gap: 1.841 eV, spread 0.002 (1.842)
net moment: 0.231 μB/atom
mean inverse hole mass: 0.15 per electron mass, spread 0.01 (0.15)
mean inverse electron mass: 0.21 per electron mass, spread 0.00 (0.21)

Polymorph F1 at 1200 K: F1-7 52%, F1-3 25%, F1-20 21%, F1-1 1.7%. That is 2.7 effective orderings, and DFT moved 1.4% of the weight.
volume: 29.40 Å³/atom, spread 0.01 (29.40)
r²SCAN+rVV10 gap: 1.839 eV, spread 0.002 (1.839)
r²SCAN+rVV10 direct gap: 1.841 eV, spread 0.002 (1.842)
net moment: 0.231 μB/atom
mean inverse hole mass: 0.15 per electron mass, spread 0.01 (0.15)
mean inverse electron mass: 0.21 per electron mass, spread 0.00 (0.21)

Polymorph F1 at 1500 K: F1-7 52%, F1-3 25%, F1-20 22%, F1-1 1.7%. That is 2.7 effective orderings, and DFT moved 1.1% of the weight.
volume: 29.40 Å³/atom, spread 0.01 (29.40)
r²SCAN+rVV10 gap: 1.839 eV, spread 0.002 (1.839)
r²SCAN+rVV10 direct gap: 1.841 eV, spread 0.002 (1.841)
net moment: 0.231 μB/atom
mean inverse hole mass: 0.15 per electron mass, spread 0.01 (0.15)
mean inverse electron mass: 0.21 per electron mass, spread 0.00 (0.21)

Polymorph F1 at 1800 K: F1-7 51%, F1-3 24%, F1-20 23%, F1-1 1.6%. That is 2.7 effective orderings, and DFT moved 0.9% of the weight.
volume: 29.40 Å³/atom, spread 0.01 (29.40)
r²SCAN+rVV10 gap: 1.839 eV, spread 0.002 (1.839)
r²SCAN+rVV10 direct gap: 1.841 eV, spread 0.002 (1.841)
net moment: 0.231 μB/atom
mean inverse hole mass: 0.15 per electron mass, spread 0.01 (0.15)
mean inverse electron mass: 0.21 per electron mass, spread 0.00 (0.21)

Polymorph F2 at 100 K: F2-3 57%, F2-15 30%, F2-1 10%, F2-20 3.6%. That is 2.4 effective orderings, and DFT moved 6.7% of the weight.
volume: 28.71 Å³/atom, spread 0.04 (28.72)
r²SCAN+rVV10 gap: 1.680 eV, spread 0.003 (1.680)
r²SCAN+rVV10 direct gap: 1.689 eV, spread 0.002 (1.689)
net moment: 0.231 μB/atom
mean inverse hole mass: 0.18 per electron mass, spread 0.03 (0.18)
mean inverse electron mass: 0.32 per electron mass, spread 0.01 (0.32)

Polymorph F2 at 200 K: F2-15 44%, F2-3 41%, F2-20 11%, F2-1 4.3%. That is 2.7 effective orderings, and DFT moved 3.6% of the weight.
volume: 28.72 Å³/atom, spread 0.03 (28.72)
r²SCAN+rVV10 gap: 1.680 eV, spread 0.003 (1.680)
r²SCAN+rVV10 direct gap: 1.689 eV, spread 0.002 (1.689)
net moment: 0.231 μB/atom
mean inverse hole mass: 0.19 per electron mass, spread 0.02 (0.19)
mean inverse electron mass: 0.32 per electron mass, spread 0.01 (0.32)

Polymorph F2 at 300 K: F2-15 48%, F2-3 35%, F2-20 14%, F2-1 3.1%. That is 2.7 effective orderings, and DFT moved 2.4% of the weight.
volume: 28.72 Å³/atom, spread 0.03 (28.72)
r²SCAN+rVV10 gap: 1.680 eV, spread 0.002 (1.680)
r²SCAN+rVV10 direct gap: 1.689 eV, spread 0.002 (1.689)
net moment: 0.231 μB/atom
mean inverse hole mass: 0.19 per electron mass, spread 0.02 (0.19)
mean inverse electron mass: 0.32 per electron mass, spread 0.01 (0.32)

Polymorph F2 at 450 K: F2-15 50%, F2-3 31%, F2-20 17%, F2-1 2.4%. That is 2.7 effective orderings, and DFT moved 1.8% of the weight.
volume: 28.72 Å³/atom, spread 0.03 (28.72)
r²SCAN+rVV10 gap: 1.680 eV, spread 0.002 (1.680)
r²SCAN+rVV10 direct gap: 1.689 eV, spread 0.002 (1.689)
net moment: 0.231 μB/atom
mean inverse hole mass: 0.19 per electron mass, spread 0.01 (0.19)
mean inverse electron mass: 0.32 per electron mass, spread 0.01 (0.32)

Polymorph F2 at 600 K: F2-15 50%, F2-3 29%, F2-20 19%, F2-1 2.1%. That is 2.7 effective orderings, and DFT moved 1.5% of the weight.
volume: 28.72 Å³/atom, spread 0.03 (28.72)
r²SCAN+rVV10 gap: 1.681 eV, spread 0.002 (1.681)
r²SCAN+rVV10 direct gap: 1.689 eV, spread 0.002 (1.689)
net moment: 0.231 μB/atom
mean inverse hole mass: 0.19 per electron mass, spread 0.01 (0.19)
mean inverse electron mass: 0.32 per electron mass, spread 0.01 (0.32)

Polymorph F2 at 750 K: F2-15 51%, F2-3 27%, F2-20 20%, F2-1 2.0%. That is 2.7 effective orderings, and DFT moved 1.2% of the weight.
volume: 28.72 Å³/atom, spread 0.03 (28.72)
r²SCAN+rVV10 gap: 1.681 eV, spread 0.002 (1.681)
r²SCAN+rVV10 direct gap: 1.689 eV, spread 0.002 (1.689)
net moment: 0.231 μB/atom
mean inverse hole mass: 0.19 per electron mass, spread 0.01 (0.19)
mean inverse electron mass: 0.32 per electron mass, spread 0.01 (0.32)

Polymorph F2 at 900 K: F2-15 51%, F2-3 27%, F2-20 21%, F2-1 1.9%. That is 2.7 effective orderings, and DFT moved 1.1% of the weight.
volume: 28.73 Å³/atom, spread 0.03 (28.72)
r²SCAN+rVV10 gap: 1.681 eV, spread 0.002 (1.681)
r²SCAN+rVV10 direct gap: 1.689 eV, spread 0.002 (1.689)
net moment: 0.231 μB/atom
mean inverse hole mass: 0.19 per electron mass, spread 0.01 (0.19)
mean inverse electron mass: 0.32 per electron mass, spread 0.01 (0.32)

Polymorph F2 at 1050 K: F2-15 51%, F2-3 26%, F2-20 21%, F2-1 1.8%. That is 2.7 effective orderings, and DFT moved 0.9% of the weight.
volume: 28.73 Å³/atom, spread 0.03 (28.73)
r²SCAN+rVV10 gap: 1.681 eV, spread 0.002 (1.681)
r²SCAN+rVV10 direct gap: 1.689 eV, spread 0.002 (1.689)
net moment: 0.231 μB/atom
mean inverse hole mass: 0.19 per electron mass, spread 0.01 (0.19)
mean inverse electron mass: 0.32 per electron mass, spread 0.01 (0.32)

Polymorph F2 at 1200 K: F2-15 51%, F2-3 26%, F2-20 22%, F2-1 1.8%. That is 2.7 effective orderings, and DFT moved 0.8% of the weight.
volume: 28.73 Å³/atom, spread 0.03 (28.73)
r²SCAN+rVV10 gap: 1.681 eV, spread 0.002 (1.681)
r²SCAN+rVV10 direct gap: 1.689 eV, spread 0.002 (1.689)
net moment: 0.231 μB/atom
mean inverse hole mass: 0.19 per electron mass, spread 0.01 (0.19)
mean inverse electron mass: 0.32 per electron mass, spread 0.01 (0.32)

Polymorph F2 at 1500 K: F2-15 51%, F2-3 25%, F2-20 22%, F2-1 1.7%. That is 2.7 effective orderings, and DFT moved 0.7% of the weight.
volume: 28.73 Å³/atom, spread 0.03 (28.73)
r²SCAN+rVV10 gap: 1.681 eV, spread 0.002 (1.681)
r²SCAN+rVV10 direct gap: 1.689 eV, spread 0.002 (1.689)
net moment: 0.231 μB/atom
mean inverse hole mass: 0.19 per electron mass, spread 0.01 (0.19)
mean inverse electron mass: 0.32 per electron mass, spread 0.01 (0.32)

Polymorph F2 at 1800 K: F2-15 51%, F2-3 25%, F2-20 23%, F2-1 1.6%. That is 2.7 effective orderings, and DFT moved 0.6% of the weight.
volume: 28.73 Å³/atom, spread 0.03 (28.73)
r²SCAN+rVV10 gap: 1.681 eV, spread 0.002 (1.681)
r²SCAN+rVV10 direct gap: 1.689 eV, spread 0.002 (1.689)
net moment: 0.231 μB/atom
mean inverse hole mass: 0.19 per electron mass, spread 0.01 (0.19)
mean inverse electron mass: 0.32 per electron mass, spread 0.01 (0.32)

Polymorph F3 at 100 K: F3-4 59%, F3-1 30%, F3-6 10%. That is 2.2 effective orderings, and DFT moved 19% of the weight.
volume: 29.33 Å³/atom, spread 0.01 (29.33)
r²SCAN+rVV10 gap: 1.776 eV, spread 0.003 (1.776)
r²SCAN+rVV10 direct gap: 1.795 eV, spread 0.029 (1.807)
net moment: 0.231 μB/atom
mean inverse hole mass: 0.15 per electron mass, spread 0.00 (0.15)
mean inverse electron mass: 0.19 per electron mass, spread 0.01 (0.18)

Polymorph F3 at 200 K: F3-4 53%, F3-6 33%, F3-1 10%, F3-21 4.7%. That is 2.5 effective orderings, and DFT moved 5.1% of the weight.
volume: 29.32 Å³/atom, spread 0.03 (29.33)
r²SCAN+rVV10 gap: 1.777 eV, spread 0.005 (1.777)
r²SCAN+rVV10 direct gap: 1.784 eV, spread 0.018 (1.787)
net moment: 0.231 μB/atom
mean inverse hole mass: 0.15 per electron mass, spread 0.01 (0.15)
mean inverse electron mass: 0.19 per electron mass, spread 0.01 (0.19)

Polymorph F3 at 300 K: F3-4 44%, F3-6 42%, F3-21 8.9%, F3-1 5.6%. That is 2.6 effective orderings, and DFT moved 3.6% of the weight.
volume: 29.32 Å³/atom, spread 0.03 (29.32)
r²SCAN+rVV10 gap: 1.778 eV, spread 0.005 (1.778)
r²SCAN+rVV10 direct gap: 1.783 eV, spread 0.014 (1.784)
net moment: 0.231 μB/atom
mean inverse hole mass: 0.15 per electron mass, spread 0.01 (0.15)
mean inverse electron mass: 0.19 per electron mass, spread 0.01 (0.19)

Polymorph F3 at 450 K: F3-6 47%, F3-4 37%, F3-21 13%, F3-1 3.7%. That is 2.7 effective orderings, and DFT moved 2.4% of the weight.
volume: 29.31 Å³/atom, spread 0.04 (29.32)
r²SCAN+rVV10 gap: 1.778 eV, spread 0.005 (1.778)
r²SCAN+rVV10 direct gap: 1.782 eV, spread 0.012 (1.783)
net moment: 0.231 μB/atom
mean inverse hole mass: 0.15 per electron mass, spread 0.01 (0.15)
mean inverse electron mass: 0.20 per electron mass, spread 0.01 (0.19)

Polymorph F3 at 600 K: F3-6 48%, F3-4 33%, F3-21 15%, F3-1 3.0%. That is 2.7 effective orderings, and DFT moved 1.7% of the weight.
volume: 29.31 Å³/atom, spread 0.04 (29.31)
r²SCAN+rVV10 gap: 1.779 eV, spread 0.005 (1.779)
r²SCAN+rVV10 direct gap: 1.782 eV, spread 0.011 (1.782)
net moment: 0.231 μB/atom
mean inverse hole mass: 0.16 per electron mass, spread 0.01 (0.16)
mean inverse electron mass: 0.20 per electron mass, spread 0.01 (0.20)

Polymorph F3 at 750 K: F3-6 49%, F3-4 31%, F3-21 17%, F3-1 2.6%. That is 2.7 effective orderings, and DFT moved 1.4% of the weight.
volume: 29.31 Å³/atom, spread 0.04 (29.31)
r²SCAN+rVV10 gap: 1.779 eV, spread 0.005 (1.779)
r²SCAN+rVV10 direct gap: 1.782 eV, spread 0.010 (1.782)
net moment: 0.231 μB/atom
mean inverse hole mass: 0.16 per electron mass, spread 0.01 (0.16)
mean inverse electron mass: 0.20 per electron mass, spread 0.01 (0.20)

Polymorph F3 at 900 K: F3-6 50%, F3-4 30%, F3-21 18%, F3-1 2.3%. That is 2.7 effective orderings, and DFT moved 1.1% of the weight.
volume: 29.31 Å³/atom, spread 0.04 (29.31)
r²SCAN+rVV10 gap: 1.779 eV, spread 0.005 (1.779)
r²SCAN+rVV10 direct gap: 1.782 eV, spread 0.010 (1.782)
net moment: 0.231 μB/atom
mean inverse hole mass: 0.16 per electron mass, spread 0.01 (0.16)
mean inverse electron mass: 0.20 per electron mass, spread 0.01 (0.20)

Polymorph F3 at 1050 K: F3-6 50%, F3-4 29%, F3-21 19%, F3-1 2.2%. That is 2.7 effective orderings, and DFT moved 1.0% of the weight.
volume: 29.31 Å³/atom, spread 0.05 (29.31)
r²SCAN+rVV10 gap: 1.779 eV, spread 0.004 (1.779)
r²SCAN+rVV10 direct gap: 1.782 eV, spread 0.010 (1.782)
net moment: 0.231 μB/atom
mean inverse hole mass: 0.16 per electron mass, spread 0.01 (0.16)
mean inverse electron mass: 0.20 per electron mass, spread 0.01 (0.20)

Polymorph F3 at 1200 K: F3-6 51%, F3-4 28%, F3-21 20%, F3-1 2.1%. That is 2.7 effective orderings, and DFT moved 0.9% of the weight.
volume: 29.31 Å³/atom, spread 0.05 (29.31)
r²SCAN+rVV10 gap: 1.779 eV, spread 0.004 (1.779)
r²SCAN+rVV10 direct gap: 1.782 eV, spread 0.009 (1.782)
net moment: 0.231 μB/atom
mean inverse hole mass: 0.16 per electron mass, spread 0.01 (0.16)
mean inverse electron mass: 0.20 per electron mass, spread 0.01 (0.20)

Polymorph F3 at 1500 K: F3-6 51%, F3-4 27%, F3-21 20%, F3-1 1.9%. That is 2.7 effective orderings, and DFT moved 0.8% of the weight.
volume: 29.31 Å³/atom, spread 0.05 (29.31)
r²SCAN+rVV10 gap: 1.779 eV, spread 0.004 (1.779)
r²SCAN+rVV10 direct gap: 1.782 eV, spread 0.009 (1.782)
net moment: 0.231 μB/atom
mean inverse hole mass: 0.16 per electron mass, spread 0.01 (0.16)
mean inverse electron mass: 0.20 per electron mass, spread 0.01 (0.20)

Polymorph F3 at 1800 K: F3-6 51%, F3-4 26%, F3-21 21%, F3-1 1.8%. That is 2.7 effective orderings, and DFT moved 0.6% of the weight.
volume: 29.30 Å³/atom, spread 0.05 (29.31)
r²SCAN+rVV10 gap: 1.779 eV, spread 0.004 (1.779)
r²SCAN+rVV10 direct gap: 1.782 eV, spread 0.009 (1.782)
net moment: 0.231 μB/atom
mean inverse hole mass: 0.16 per electron mass, spread 0.01 (0.16)
mean inverse electron mass: 0.20 per electron mass, spread 0.01 (0.20)

Polymorph S87, which is taken as one ordered structure:
volume: 29.96 Å³/atom
r²SCAN+rVV10 gap: 1.731 eV
r²SCAN+rVV10 direct gap: 1.740 eV
net moment: 0.231 μB/atom
mean inverse hole mass: 0.13 per electron mass
mean inverse electron mass: 0.23 per electron mass

Polymorph S89, which is taken as one ordered structure:
volume: 30.10 Å³/atom
r²SCAN+rVV10 gap: 1.688 eV
r²SCAN+rVV10 direct gap: 1.690 eV
net moment: 0.231 μB/atom
mean inverse hole mass: 0.08 per electron mass
mean inverse electron mass: 0.16 per electron mass

Polymorph S98 at 100 K, from its state S94 alone, its lowest in free energy:
volume: 30.60 Å³/atom
r²SCAN+rVV10 gap: 1.811 eV
r²SCAN+rVV10 direct gap: 1.815 eV
net moment: 0.231 μB/atom
mean inverse hole mass: 0.19 per electron mass
mean inverse electron mass: 0.23 per electron mass

Polymorph S98 at 200 K, from its state S94 alone, its lowest in free energy:
volume: 30.60 Å³/atom
r²SCAN+rVV10 gap: 1.811 eV
r²SCAN+rVV10 direct gap: 1.815 eV
net moment: 0.231 μB/atom
mean inverse hole mass: 0.19 per electron mass
mean inverse electron mass: 0.23 per electron mass

Polymorph S98 at 300 K, from its state S98 alone, its lowest in free energy:
volume: 30.67 Å³/atom
r²SCAN+rVV10 gap: 1.812 eV
r²SCAN+rVV10 direct gap: 1.816 eV
net moment: 0.231 μB/atom
mean inverse hole mass: 0.15 per electron mass
mean inverse electron mass: 0.24 per electron mass

Polymorph S98 at 450 K, from its state S98 alone, its lowest in free energy:
volume: 30.67 Å³/atom
r²SCAN+rVV10 gap: 1.812 eV
r²SCAN+rVV10 direct gap: 1.816 eV
net moment: 0.231 μB/atom
mean inverse hole mass: 0.15 per electron mass
mean inverse electron mass: 0.24 per electron mass

Polymorph S98 at 600 K, from its state S98 alone, its lowest in free energy:
volume: 30.67 Å³/atom
r²SCAN+rVV10 gap: 1.812 eV
r²SCAN+rVV10 direct gap: 1.816 eV
net moment: 0.231 μB/atom
mean inverse hole mass: 0.15 per electron mass
mean inverse electron mass: 0.24 per electron mass

Polymorph S98 at 750 K, from its state S98 alone, its lowest in free energy:
volume: 30.67 Å³/atom
r²SCAN+rVV10 gap: 1.812 eV
r²SCAN+rVV10 direct gap: 1.816 eV
net moment: 0.231 μB/atom
mean inverse hole mass: 0.15 per electron mass
mean inverse electron mass: 0.24 per electron mass

Polymorph S98 at 900 K, from its state S98 alone, its lowest in free energy:
volume: 30.67 Å³/atom
r²SCAN+rVV10 gap: 1.812 eV
r²SCAN+rVV10 direct gap: 1.816 eV
net moment: 0.231 μB/atom
mean inverse hole mass: 0.15 per electron mass
mean inverse electron mass: 0.24 per electron mass

Polymorph S98 at 1050 K, from its state S98 alone, its lowest in free energy:
volume: 30.67 Å³/atom
r²SCAN+rVV10 gap: 1.812 eV
r²SCAN+rVV10 direct gap: 1.816 eV
net moment: 0.231 μB/atom
mean inverse hole mass: 0.15 per electron mass
mean inverse electron mass: 0.24 per electron mass

Polymorph S98 at 1200 K, from its state S98 alone, its lowest in free energy:
volume: 30.67 Å³/atom
r²SCAN+rVV10 gap: 1.812 eV
r²SCAN+rVV10 direct gap: 1.816 eV
net moment: 0.231 μB/atom
mean inverse hole mass: 0.15 per electron mass
mean inverse electron mass: 0.24 per electron mass

Polymorph S98 at 1500 K, from its state S98 alone, its lowest in free energy:
volume: 30.67 Å³/atom
r²SCAN+rVV10 gap: 1.812 eV
r²SCAN+rVV10 direct gap: 1.816 eV
net moment: 0.231 μB/atom
mean inverse hole mass: 0.15 per electron mass
mean inverse electron mass: 0.24 per electron mass

Polymorph S98 at 1800 K, from its state S98 alone, its lowest in free energy:
volume: 30.67 Å³/atom
r²SCAN+rVV10 gap: 1.812 eV
r²SCAN+rVV10 direct gap: 1.816 eV
net moment: 0.231 μB/atom
mean inverse hole mass: 0.15 per electron mass
mean inverse electron mass: 0.24 per electron mass

Polymorph S96, which is taken as one ordered structure:
volume: 29.07 Å³/atom
r²SCAN+rVV10 gap: 1.701 eV
r²SCAN+rVV10 direct gap: 1.738 eV
net moment: 0.231 μB/atom
mean inverse hole mass: 0.21 per electron mass
mean inverse electron mass: 0.32 per electron mass

Polymorph S102, which is taken as one ordered structure:
volume: 29.01 Å³/atom
r²SCAN+rVV10 gap: 1.706 eV
r²SCAN+rVV10 direct gap: 1.718 eV
net moment: 0.231 μB/atom
mean inverse hole mass: 0.26 per electron mass
mean inverse electron mass: 0.43 per electron mass

Polymorph S197, which is taken as one ordered structure:
volume: 27.02 Å³/atom
r²SCAN+rVV10 gap: 1.306 eV
r²SCAN+rVV10 direct gap: 1.337 eV
net moment: 0.231 μB/atom
mean inverse hole mass: 0.37 per electron mass
mean inverse electron mass: 0.41 per electron mass

Polymorph S201, which is taken as one ordered structure:
volume: 29.64 Å³/atom
r²SCAN+rVV10 gap: 1.738 eV
r²SCAN+rVV10 direct gap: 1.738 eV
net moment: 0.231 μB/atom
mean inverse hole mass: 0.21 per electron mass
mean inverse electron mass: 0.34 per electron mass

Polymorph S330, which is taken as one ordered structure:
volume: 28.21 Å³/atom
r²SCAN+rVV10 gap: 1.899 eV
r²SCAN+rVV10 direct gap: 1.902 eV
net moment: 0.231 μB/atom
mean inverse hole mass: 0.30 per electron mass
mean inverse electron mass: 0.31 per electron mass

The average r²SCAN+rVV10 gap of polymorph F1 at 300 K, as each ordering's share times its value:
F1-7: 0.4967 × 1.839 = 0.9133
F1-3: 0.3330 × 1.841 = 0.6130
F1-20: 0.1405 × 1.835 = 0.2579
F1-1: 0.0298 × 1.845 = 0.0550
The sum is 1.8392 over shares of 1.0000, which gives 1.839 eV.

The average r²SCAN+rVV10 gap of polymorph F1 at 900 K, as each ordering's share times its value:
F1-7: 0.5147 × 1.839 = 0.9464
F1-3: 0.2624 × 1.841 = 0.4831
F1-20: 0.2045 × 1.835 = 0.3754
F1-1: 0.0185 × 1.845 = 0.0341
The sum is 1.8390 over shares of 1.0001, which gives 1.839 eV.

The average r²SCAN+rVV10 gap of polymorph F3 at 300 K, as each ordering's share times its value:
F3-4: 0.4396 × 1.773 = 0.7795
F3-6: 0.4159 × 1.783 = 0.7417
F3-21: 0.0890 × 1.776 = 0.1582
F3-1: 0.0556 × 1.778 = 0.0988
The sum is 1.7781 over shares of 1.0001, which gives 1.778 eV.

The average r²SCAN+rVV10 gap of polymorph F3 at 900 K, as each ordering's share times its value:
F3-6: 0.4996 × 1.783 = 0.8909
F3-4: 0.2964 × 1.773 = 0.5255
F3-21: 0.1805 × 1.776 = 0.3206
F3-1: 0.0234 × 1.778 = 0.0417
The sum is 1.7788 over shares of 0.9999, which gives 1.779 eV.

The average r²SCAN+rVV10 gap of polymorph F2 at 300 K, as each ordering's share times its value:
F2-15: 0.4790 × 1.682 = 0.8058
F2-3: 0.3470 × 1.678 = 0.5821
F2-20: 0.1433 × 1.679 = 0.2406
F2-1: 0.0307 × 1.686 = 0.0518
The sum is 1.6804 over shares of 1.0000, which gives 1.680 eV.

The average r²SCAN+rVV10 gap of polymorph F2 at 900 K, as each ordering's share times its value:
F2-15: 0.5090 × 1.682 = 0.8563
F2-3: 0.2663 × 1.678 = 0.4467
F2-20: 0.2061 × 1.679 = 0.3461
F2-1: 0.0187 × 1.686 = 0.0315
The sum is 1.6807 over shares of 1.0001, which gives 1.680 eV.

The mean density of states of polymorph F1 at 300 K, per eV and atom, every 0.2 eV from -8 eV, with each ordering's valence top or Fermi level at 0:
0.00 0.00 0.00 0.00 0.11 0.36 0.26 0.05 0.00 0.00 0.00 0.04 0.22 0.14 0.31 0.06 0.18 0.50 0.47 0.68 0.56 0.58 0.67 0.85 1.04 1.08 1.40 1.57 1.44 1.45 1.22 1.06 1.13 1.16 1.00 1.35 1.68 1.27 0.71 0.75 0.39 0.02 0.00 0.00 0.00 0.00 0.00 0.00 0.00 0.11 0.22 0.06 0.13 0.22 0.03 0.25 0.62 0.43 0.27 0.40 0.21 0.18 0.21 0.18 0.20 0.28 0.21 0.08 0.31 0.37 0.41 0.39 0.41 0.55 0.62 0.68 0.69 0.68 0.55

The mean density of states of polymorph F1 at 900 K, per eV and atom, every 0.2 eV from -8 eV, with each ordering's valence top or Fermi level at 0:
0.00 0.00 0.00 0.00 0.11 0.35 0.25 0.05 0.00 0.00 0.00 0.04 0.22 0.14 0.31 0.06 0.18 0.50 0.47 0.68 0.56 0.58 0.67 0.85 1.04 1.08 1.40 1.57 1.44 1.45 1.23 1.06 1.13 1.16 1.00 1.34 1.68 1.27 0.71 0.75 0.39 0.02 0.00 0.00 0.00 0.00 0.00 0.00 0.00 0.11 0.22 0.06 0.14 0.22 0.03 0.26 0.62 0.43 0.27 0.40 0.21 0.17 0.20 0.18 0.20 0.28 0.21 0.08 0.30 0.37 0.42 0.40 0.41 0.55 0.62 0.68 0.69 0.68 0.55

The mean density of states of polymorph F3 at 300 K, per eV and atom, every 0.2 eV from -8 eV, with each ordering's valence top or Fermi level at 0:
0.00 0.00 0.00 0.00 0.11 0.37 0.25 0.03 0.00 0.00 0.00 0.05 0.18 0.22 0.29 0.03 0.22 0.52 0.45 0.71 0.60 0.64 0.70 0.88 1.09 1.05 1.33 1.52 1.52 1.48 1.20 1.01 1.11 1.16 1.30 1.35 1.37 1.15 0.78 0.70 0.36 0.01 0.00 0.00 0.00 0.00 0.00 0.00 0.01 0.17 0.18 0.03 0.16 0.20 0.03 0.37 0.60 0.36 0.30 0.37 0.21 0.22 0.20 0.10 0.20 0.31 0.19 0.15 0.41 0.35 0.38 0.35 0.48 0.58 0.53 0.62 0.75 0.64 0.49

The mean density of states of polymorph F3 at 900 K, per eV and atom, every 0.2 eV from -8 eV, with each ordering's valence top or Fermi level at 0:
0.00 0.00 0.00 0.00 0.12 0.37 0.24 0.04 0.00 0.00 0.00 0.06 0.18 0.22 0.29 0.03 0.22 0.51 0.45 0.69 0.62 0.64 0.70 0.88 1.09 1.06 1.32 1.51 1.52 1.49 1.20 1.01 1.11 1.16 1.30 1.35 1.37 1.16 0.78 0.70 0.36 0.01 0.00 0.00 0.00 0.00 0.00 0.00 0.01 0.17 0.18 0.03 0.16 0.20 0.03 0.37 0.60 0.36 0.30 0.38 0.22 0.21 0.19 0.10 0.19 0.32 0.19 0.13 0.41 0.36 0.38 0.35 0.48 0.58 0.54 0.61 0.75 0.64 0.49

The mean density of states of polymorph F2 at 300 K, per eV and atom, every 0.2 eV from -8 eV, with each ordering's valence top or Fermi level at 0:
0.00 0.00 0.00 0.05 0.42 0.28 0.03 0.00 0.00 0.00 0.01 0.07 0.14 0.45 0.11 0.15 0.51 0.34 0.68 0.69 0.58 0.68 0.82 1.00 0.98 1.40 1.69 1.45 1.28 1.20 1.17 1.26 1.18 1.07 1.30 1.48 1.35 0.66 0.42 0.59 0.30 0.01 0.00 0.00 0.00 0.00 0.00 0.00 0.06 0.22 0.10 0.11 0.26 0.03 0.17 0.60 0.46 0.28 0.42 0.23 0.24 0.21 0.09 0.19 0.33 0.20 0.06 0.29 0.41 0.39 0.41 0.42 0.48 0.59 0.72 0.69 0.54 0.50

The mean density of states of polymorph F2 at 900 K, per eV and atom, every 0.2 eV from -8 eV, with each ordering's valence top or Fermi level at 0:
0.00 0.00 0.00 0.05 0.42 0.27 0.03 0.00 0.00 0.00 0.01 0.07 0.14 0.45 0.11 0.16 0.51 0.34 0.67 0.70 0.58 0.68 0.82 1.00 0.98 1.39 1.69 1.45 1.28 1.20 1.17 1.26 1.18 1.07 1.30 1.48 1.35 0.66 0.42 0.59 0.30 0.01 0.00 0.00 0.00 0.00 0.00 0.00 0.06 0.22 0.10 0.11 0.26 0.03 0.17 0.60 0.46 0.28 0.42 0.24 0.24 0.20 0.09 0.18 0.33 0.21 0.06 0.29 0.42 0.40 0.41 0.42 0.48 0.59 0.72 0.69 0.54 0.50

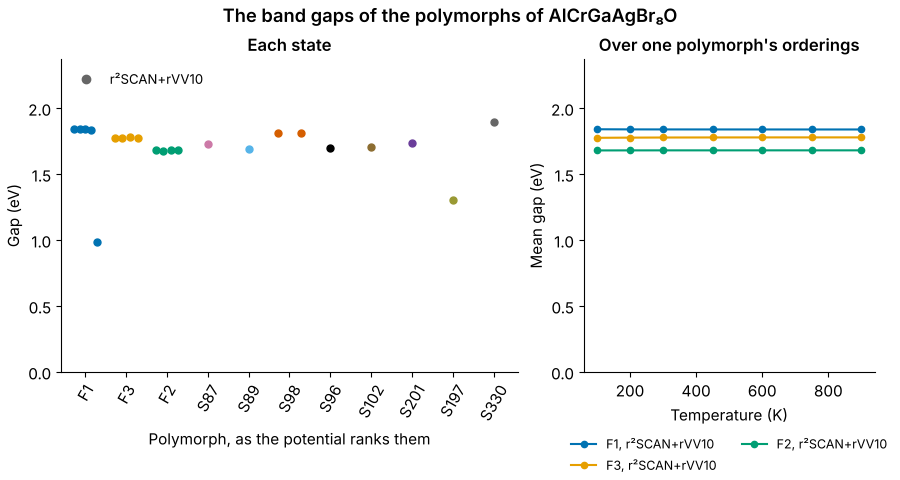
Left, the gaps of each polymorph's states that have DFT; in r²SCAN+rVV10 F1 has 0.99 to 1.84 eV, counting the cell that began quasirandom. Right, each polymorph with shared sites averaged over its own static orderings alone, with their spread shaded. In r²SCAN+rVV10 F1 has 1.84 eV at 300 K and 1.84 at 900 K; F3 has 1.78 eV at 300 K and 1.78 at 900 K; F2 has 1.68 eV at 300 K and 1.68 at 900 K.

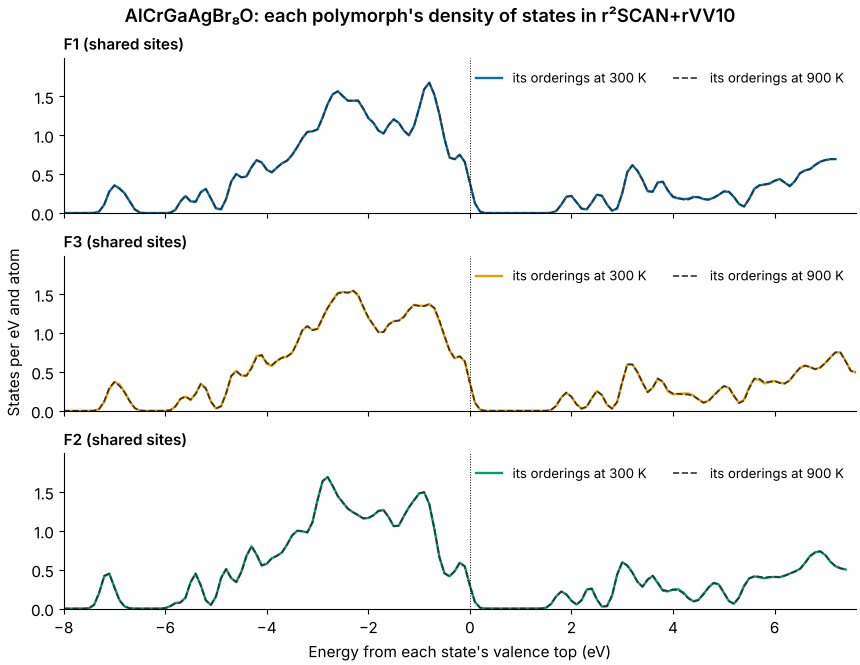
The density of states of F1, F3 and F2, the lowest 3 polymorphs in the potential at 300 K that have DFT. F1, F3 and F2 are each averaged over its own static orderings, as weighted at 300 and 900 K. Each state's valence top is put at 0, and each is smeared by 0.1 eV.
